# Core-level photoemission: Er3Bi8Sb, polymorph F1

Er3Bi8Sb is treated as an alloy, with no charges.

A core electron's binding energy is the cost of taking it out, and has two parts. The first is the depth of its level in the ground state, which follows the electrostatic potential at the atom. The second is the energy that the other electrons gain as they screen the hole. The second's change between crystals can outweigh the first's, so both are calculated. What the hole adds to the depth is E(hole) − E(ground) + the level in that supercell + the images' correction, or in a metal less the Fermi level in place of that correction. Softer PAW files move the zero of all levels, so a supercell's level differs from that in the crystal's own cell.

The depths come from the crystal's own cell, in r²SCAN at a cutoff of 500 eV, on the structure that r²SCAN+rVV10 relaxed. They are repeated in LAK, a meta-GGA of another design, for an error bar. A level includes exchange and correlation, and feels the potential over its own shell, so its shifts differ from shell to shell, and from those of the electrostatic potential at the core. The holes are made one at a time in supercells, in the same functional at 450 eV with the atoms held, and with softer PAW files for the atoms that only screen. They are made on sites that are picked to differ in depth and in neighbours, and each other site takes the screening of the one that is most like it in both.

Every energy with a hole holds a constant of that atom's PAW file, so the sums below aren't binding energies, and only their differences between crystals or sites have meaning. Each crystal's energies are counted from its own valence top, or from its Fermi level if it has no gap. A spectrometer counts from the Fermi level, whose place in a gap depends on the sample, so a measurement would shift all of one insulator's lines together, and their spacings are the safer test. Spin–orbit partners, multiplets and satellites aren't calculated.

Ordering of polymorph F1: F1-1, Cm, 24 atoms, standing for orderings with 81% of the polymorph's weight at 300 K. Taken as metals: Er3Bi8Sb, Er3Bi2Sb, Bi. The 4f shell of Er is frozen in the core, without spin.

For reference, Er3Bi2Sb and Bi are relaxed in the same way and put through the same calculation. They made up the lowest mixture of competing phases at 0 K in the learned potential of the structure search. DFT may favour another mixture, so a sample that split could hold other phases, with other spectra.

## Er3Bi8Sb, polymorph F1, ordering F1-1

Within 0.02 Å its space group is Cm, and its cell of 24 atoms has these vectors in Å, which fix x, y and z: a₁ = (0.0000, 4.2511, 0.0000); a₂ = (-1.2635, 0.0000, 10.3084); a₃ = (16.8505, -2.1255, -0.0395). Each atom's number in VASP's tables for this cell (a supercell has its own), its site and its fractional coordinates are:

```
  1 Sb1   0.87614 0.89361 0.75229
  2 Sb2   0.32736 0.19952 0.65471
  3 Er1   0.53087 0.98638 0.06174
  4 Er2   0.41439 0.73096 0.82878
  5 Er3   0.89276 0.20241 0.78552
  6 Er4   0.78926 0.36216 0.57852
  7 Er5   0.31056 0.89083 0.62112
  8 Er6   0.67292 0.10828 0.34584
  9 Bi1   0.88572 0.50257 0.77144
 10 Bi2   0.44131 0.04861 0.88262
 11 Bi3   0.52909 0.63447 0.05819
 12 Bi4   0.61498 0.80115 0.22995
 13 Bi5   0.99641 0.20504 0.99281
 14 Bi6   0.98671 0.79180 0.97342
 15 Bi7   0.44362 0.41728 0.88724
 16 Bi8   0.58918 0.28777 0.17837
 17 Bi9   0.10629 0.57253 0.21258
 18 Bi10  0.67418 0.45937 0.34836
 19 Bi11  0.75981 0.67572 0.51962
 20 Bi12  0.21710 0.30070 0.43420
 21 Bi13  0.20667 0.88810 0.41334
 22 Bi14  0.10171 0.06054 0.20343
 23 Bi15  0.76207 0.04434 0.52414
 24 Bi16  0.31778 0.59099 0.63555
```

| Site | Atoms in the cell | Neighbours (within 1.2 times either atom's nearest, as they are or scaled by covalent radii, with no atom but hydrogen between; a cation among anions lists only those) |
| --- | --- | --- |
| Sb1 | 1 | 5 Er at 3.06–3.19 Å; 2 Bi at 3.32 Å |
| Sb2 | 1 | 5 Er at 3.06–3.19 Å; 2 Bi at 3.33 Å |
| Er1 | 1 | 10 Bi at 3.16–3.65 Å; 2 Er at 4.25 Å |
| Er2 | 1 | 2 Sb at 3.09 Å; 7 Bi at 3.24–3.52 Å; 3 Er at 4.05–4.25 Å; 1 Bi at 4.11 Å |
| Er3 | 1 | 3 Sb at 3.06–3.19 Å; 6 Bi at 3.16–3.49 Å; 1 Er at 4.04 Å |
| Er4 | 1 | 2 Sb at 3.09 Å; 7 Bi at 3.23–3.52 Å; 3 Er at 4.04–4.25 Å; 1 Bi at 4.13 Å |
| Er5 | 1 | 3 Sb at 3.06–3.19 Å; 6 Bi at 3.15–3.50 Å; 1 Er at 4.05 Å |
| Er6 | 1 | 10 Bi at 3.16–3.64 Å |
| Bi1 | 1 | 4 Bi at 3.09–3.34 Å; 4 Er at 3.16–3.39 Å |
| Bi2 | 1 | 2 Bi at 3.14 Å; 4 Er at 3.16–3.31 Å; 2 Sb at 3.32 Å |
| Bi3 | 1 | 6 Bi at 3.13–3.48 Å; 1 Er at 3.65 Å; 1 Er at 4.11 Å |
| Bi4 | 1 | 7 Bi at 3.17–3.77 Å; 2 Er at 3.53–3.62 Å |
| Bi5 | 1 | 2 Bi at 3.14 Å; 3 Er at 3.42–3.49 Å; 4 Bi at 3.68–3.79 Å |
| Bi6 | 1 | 2 Bi at 3.13 Å; 4 Er at 3.17–3.24 Å |
| Bi7 | 1 | 5 Bi at 3.09–3.68 Å; 3 Er at 3.39–3.52 Å |
| Bi8 | 1 | 3 Bi at 3.18–3.24 Å; 2 Er at 3.48–3.57 Å; 4 Bi at 3.63–3.79 Å |
| Bi9 | 1 | 8 Bi at 3.17–3.63 Å |
| Bi10 | 1 | 6 Bi at 3.15–3.44 Å; 1 Er at 3.64 Å; 1 Er at 4.13 Å |
| Bi11 | 1 | 5 Bi at 3.09–3.68 Å; 3 Er at 3.39–3.52 Å |
| Bi12 | 1 | 2 Bi at 3.15 Å; 4 Er at 3.16–3.23 Å |
| Bi13 | 1 | 2 Bi at 3.14 Å; 3 Er at 3.42–3.50 Å; 4 Bi at 3.68–3.77 Å |
| Bi14 | 1 | 4 Er at 3.20–3.22 Å; 4 Bi at 3.24–3.50 Å |
| Bi15 | 1 | 2 Bi at 3.14 Å; 4 Er at 3.16–3.31 Å; 2 Sb at 3.33 Å |
| Bi16 | 1 | 4 Bi at 3.09–3.34 Å; 4 Er at 3.15–3.40 Å |

The ground state in r²SCAN, on a 8×4×2 mesh, where the Fermi level is at 3.7070 eV. Its core levels, by atom, are:

```
       N       E                     dE             d eps       ncg     rms          rms(c)
DAV:  12    -0.120032282303E+04   -0.13627E-05   -0.21099E-05  9968   0.405E-02
   1 F= -.12003228E+04 E0= -.12003086E+04  d E =-.283594E-01

the core state eigenenergies are
   1-  1s -30410.5781  2s  -4646.0709  2p  -4176.3881  3s   -914.9787  3p   -760.6683
       3d   -525.3238  4s   -147.9674  4p   -100.2063
   2-  1s -30410.5737  2s  -4646.0668  2p  -4176.3840  3s   -914.9748  3p   -760.6645
       3d   -525.3199  4s   -147.9638  4p   -100.2026
   3-  1s -57527.9624  2s  -9700.6181  2p  -8587.4507  3s  -2189.9945  3p  -1850.1236
       3d  -1425.7398  4s   -441.2344  4p   -328.5303  4d   -177.0401  4f    -10.0679
       5s    -52.4056
   4-  1s -57527.6847  2s  -9700.3421  2p  -8587.1744  3s  -2189.7218  3p  -1849.8509
       3d  -1425.4667  4s   -440.9670  4p   -328.2634  4d   -176.7738  4f     -9.8068
       5s    -52.1529
   5-  1s -57527.4132  2s  -9700.0750  2p  -8586.9069  3s  -2189.4615  3p  -1849.5906
       3d  -1425.2055  4s   -440.7173  4p   -328.0148  4d   -176.5268  4f     -9.5683
       5s    -51.9306
   6-  1s -57527.6757  2s  -9700.3332  2p  -8587.1655  3s  -2189.7132  3p  -1849.8423
       3d  -1425.4580  4s   -440.9588  4p   -328.2553  4d   -176.7658  4f     -9.7992
       5s    -52.1460
   7-  1s -57527.4338  2s  -9700.0955  2p  -8586.9274  3s  -2189.4816  3p  -1849.6107
       3d  -1425.2257  4s   -440.7370  4p   -328.0345  4d   -176.5464  4f     -9.5875
       5s    -51.9489
   8-  1s -57527.9001  2s  -9700.5566  2p  -8587.3891  3s  -2189.9351  3p  -1850.0642
       3d  -1425.6801  4s   -441.1784  4p   -328.4746  4d   -176.9848  4f    -10.0155
       5s    -52.3586
   9-  1s -90860.7329  2s -16364.3359  2p -14004.5142  3s  -3965.9735  3p  -3290.1060
       3d  -2613.7755  4s   -917.4572  4p   -694.9043  4d   -440.4758  4f   -160.3780
       5p    -94.7484
  10-  1s -90860.8210  2s -16364.4187  2p -14004.5973  3s  -3966.0566  3p  -3290.1891
       3d  -2613.8581  4s   -917.5426  4p   -694.9900  4d   -440.5615  4f   -160.4639
       5p    -94.8441
  11-  1s -90861.4121  2s -16364.9942  2p -14005.1738  3s  -3966.6215  3p  -3290.7540
       3d  -2614.4231  4s   -918.0969  4p   -695.5431  4d   -441.1134  4f   -161.0146
       5p    -95.3834
  12-  1s -90861.0191  2s -16364.6087  2p -14004.7879  3s  -3966.2374  3p  -3290.3697
       3d  -2614.0395  4s   -917.7115  4p   -695.1576  4d   -440.7280  4f   -160.6292
       5p    -94.9881
  13-  1s -90860.6484  2s -16364.2423  2p -14004.4214  3s  -3965.8715  3p  -3290.0039
       3d  -2613.6740  4s   -917.3451  4p   -694.7912  4d   -440.3617  4f   -160.2629
       5p    -94.6171
  14-  1s -90860.6227  2s -16364.2284  2p -14004.4067  3s  -3965.8636  3p  -3289.9960
       3d  -2613.6662  4s   -917.3420  4p   -694.7886  4d   -440.3597  4f   -160.2615
       5p    -94.6166
  15-  1s -90860.8874  2s -16364.4803  2p -14004.6594  3s  -3966.1109  3p  -3290.2433
       3d  -2613.9130  4s   -917.5873  4p   -695.0337  4d   -440.6043  4f   -160.5058
       5p    -94.8682
  16-  1s -90861.0920  2s -16364.6799  2p -14004.8593  3s  -3966.3065  3p  -3290.4388
       3d  -2614.1087  4s   -917.7781  4p   -695.2239  4d   -440.7941  4f   -160.6950
       5p    -95.0494
  17-  1s -90860.9966  2s -16364.5848  2p -14004.7642  3s  -3966.2119  3p  -3290.3442
       3d  -2614.0141  4s   -917.6842  4p   -695.1301  4d   -440.7003  4f   -160.6014
       5p    -94.9577
  18-  1s -90861.3827  2s -16364.9654  2p -14005.1450  3s  -3966.5930  3p  -3290.7254
       3d  -2614.3946  4s   -918.0685  4p   -695.5148  4d   -441.0851  4f   -160.9864
       5p    -95.3552
  19-  1s -90860.8854  2s -16364.4786  2p -14004.6577  3s  -3966.1091  3p  -3290.2415
       3d  -2613.9112  4s   -917.5853  4p   -695.0317  4d   -440.6024  4f   -160.5038
       5p    -94.8657
  20-  1s -90860.6375  2s -16364.2430  2p -14004.4213  3s  -3965.8779  3p  -3290.0103
       3d  -2613.6805  4s   -917.3562  4p   -694.8028  4d   -440.3739  4f   -160.2757
       5p    -94.6307
  21-  1s -90860.6681  2s -16364.2618  2p -14004.4409  3s  -3965.8908  3p  -3290.0231
       3d  -2613.6932  4s   -917.3640  4p   -694.8101  4d   -440.3805  4f   -160.2817
       5p    -94.6354
  22-  1s -90860.8200  2s -16364.4219  2p -14004.6005  3s  -3966.0560  3p  -3290.1884
       3d  -2613.8585  4s   -917.5343  4p   -694.9808  4d   -440.5518  4f   -160.4536
       5p    -94.8110
  23-  1s -90860.8159  2s -16364.4140  2p -14004.5925  3s  -3966.0519  3p  -3290.1844
       3d  -2613.8534  4s   -917.5379  4p   -694.9853  4d   -440.5568  4f   -160.4592
       5p    -94.8394
  24-  1s -90860.7447  2s -16364.3474  2p -14004.5258  3s  -3965.9849  3p  -3290.1174
       3d  -2613.7869  4s   -917.4685  4p   -694.9157  4d   -440.4871  4f   -160.3893
       5p    -94.7598
```

The ground state in LAK, on a 8×4×2 mesh, where the Fermi level is at 4.0587 eV. Its core levels, by atom, are:

```
       N       E                     dE             d eps       ncg     rms          rms(c)
DAV:  14     0.123078499210E+04    0.98243E-06   -0.69062E-06  9344   0.319E-02
   1 F= 0.12307850E+04 E0= 0.12307984E+04  d E =-.269007E-01

the core state eigenenergies are
   1-  1s -30433.2009  2s  -4658.4870  2p  -4189.9342  3s   -919.7185  3p   -765.5300
       3d   -530.7214  4s   -150.1292  4p   -102.2755
   2-  1s -30433.1942  2s  -4658.4806  2p  -4189.9278  3s   -919.7122  3p   -765.5237
       3d   -530.7151  4s   -150.1231  4p   -102.2694
   3-  1s -57558.8544  2s  -9718.7845  2p  -8607.2556  3s  -2197.4376  3p  -1857.9770
       3d  -1434.8505  4s   -444.8393  4p   -332.1035  4d   -180.4423  4f    -12.1924
       5s    -52.8690
   4-  1s -57558.5462  2s  -9718.4790  2p  -8606.9497  3s  -2197.1374  3p  -1857.6768
       3d  -1434.5496  4s   -444.5473  4p   -331.8122  4d   -180.1522  4f    -11.9100
       5s    -52.6024
   5-  1s -57558.2592  2s  -9718.1977  2p  -8606.6678  3s  -2196.8640  3p  -1857.4035
       3d  -1434.2753  4s   -444.2866  4p   -331.5528  4d   -179.8947  4f    -11.6623
       5s    -52.3766
   6-  1s -57558.5391  2s  -9718.4721  2p  -8606.9428  3s  -2197.1309  3p  -1857.6703
       3d  -1434.5431  4s   -444.5414  4p   -331.8064  4d   -180.1464  4f    -11.9048
       5s    -52.5981
   7-  1s -57558.2840  2s  -9718.2225  2p  -8606.6925  3s  -2196.8884  3p  -1857.4278
       3d  -1434.2997  4s   -444.3102  4p   -331.5764  4d   -179.9182  4f    -11.6853
       5s    -52.3983
   8-  1s -57558.7903  2s  -9718.7216  2p  -8607.1925  3s  -2197.3774  3p  -1857.9168
       3d  -1434.7899  4s   -444.7835  4p   -332.0480  4d   -180.3875  4f    -12.1413
       5s    -52.8260
   9-  1s -90895.6685  2s -16387.0519  2p -14029.6018  3s  -3976.2549  3p  -3301.0226
       3d  -2626.0736  4s   -922.2593  4p   -699.6421  4d   -445.3423  4f   -164.7875
       5p    -96.3714
  10-  1s -90895.7334  2s -16387.1106  2p -14029.6608  3s  -3976.3143  3p  -3301.0821
       3d  -2626.1324  4s   -922.3209  4p   -699.7039  4d   -445.4041  4f   -164.8495
       5p    -96.4402
  11-  1s -90896.3182  2s -16387.6795  2p -14030.2307  3s  -3976.8725  3p  -3301.6402
       3d  -2626.6909  4s   -922.8667  4p   -700.2485  4d   -445.9475  4f   -165.3912
       5p    -96.9478
  12-  1s -90895.9381  2s -16387.3087  2p -14029.8596  3s  -3976.5030  3p  -3301.2706
       3d  -2626.3219  4s   -922.4968  4p   -699.8786  4d   -445.5777  4f   -165.0216
       5p    -96.5784
  13-  1s -90895.5931  2s -16386.9664  2p -14029.5171  3s  -3976.1601  3p  -3300.9277
       3d  -2625.9793  4s   -922.1524  4p   -699.5340  4d   -445.2331  4f   -164.6769
       5p    -96.2267
  14-  1s -90895.5505  2s -16386.9367  2p -14029.4866  3s  -3976.1362  3p  -3300.9038
       3d  -2625.9556  4s   -922.1344  4p   -699.5166  4d   -445.2164  4f   -164.6611
       5p    -96.2292
  15-  1s -90895.8285  2s -16387.2006  2p -14029.7513  3s  -3976.3961  3p  -3301.1637
       3d  -2626.2149  4s   -922.3915  4p   -699.7735  4d   -445.4727  4f   -164.9168
       5p    -96.4754
  16-  1s -90896.0161  2s -16387.3843  2p -14029.9353  3s  -3976.5760  3p  -3301.3436
       3d  -2626.3951  4s   -922.5665  4p   -699.9480  4d   -445.6467  4f   -165.0903
       5p    -96.6373
  17-  1s -90895.9024  2s -16387.2725  2p -14029.8234  3s  -3976.4648  3p  -3301.2324
       3d  -2626.2839  4s   -922.4560  4p   -699.8376  4d   -445.5366  4f   -164.9801
       5p    -96.5300
  18-  1s -90896.2838  2s -16387.6463  2p -14030.1975  3s  -3976.8398  3p  -3301.6075
       3d  -2626.6582  4s   -922.8345  4p   -700.2165  4d   -445.9155  4f   -165.3593
       5p    -96.9179
  19-  1s -90895.8293  2s -16387.2017  2p -14029.7524  3s  -3976.3972  3p  -3301.1648
       3d  -2626.2161  4s   -922.3926  4p   -699.7746  4d   -445.4738  4f   -164.9179
       5p    -96.4763
  20-  1s -90895.5693  2s -16386.9552  2p -14029.5051  3s  -3976.1546  3p  -3300.9222
       3d  -2625.9740  4s   -922.1527  4p   -699.5349  4d   -445.2346  4f   -164.6793
       5p    -96.2472
  21-  1s -90895.6105  2s -16386.9838  2p -14029.5345  3s  -3976.1774  3p  -3300.9450
       3d  -2625.9966  4s   -922.1695  4p   -699.5511  4d   -445.2502  4f   -164.6939
       5p    -96.2434
  22-  1s -90895.7613  2s -16387.1436  2p -14029.6937  3s  -3976.3424  3p  -3301.1100
       3d  -2626.1615  4s   -922.3404  4p   -699.7226  4d   -445.4222  4f   -164.8668
       5p    -96.4351
  23-  1s -90895.7292  2s -16387.1068  2p -14029.6569  3s  -3976.3106  3p  -3301.0784
       3d  -2626.1287  4s   -922.3173  4p   -699.7004  4d   -445.4006  4f   -164.8460
       5p    -96.4369
  24-  1s -90895.6823  2s -16387.0655  2p -14029.6154  3s  -3976.2685  3p  -3301.0362
       3d  -2626.0872  4s   -922.2729  4p   -699.6557  4d   -445.3559  4f   -164.8012
       5p    -96.3851
```

A level's depth is the Fermi level less its own energy:

| Site | Shell | Depth in r²SCAN (eV) | Depth in LAK (eV) |
| --- | --- | --- | --- |
| Sb1 | 3d | 529.031 | 534.780 |
| Sb2 | 3d | 529.027 | 534.774 |
| Er1 | 3d | 1429.447 | 1438.909 |
| Er2 | 3d | 1429.174 | 1438.608 |
| Er3 | 3d | 1428.912 | 1438.334 |
| Er4 | 3d | 1429.165 | 1438.602 |
| Er5 | 3d | 1428.933 | 1438.358 |
| Er6 | 3d | 1429.387 | 1438.849 |
| Bi1 | 4f | 164.085 | 168.846 |
| Bi2 | 4f | 164.171 | 168.908 |
| Bi3 | 4f | 164.722 | 169.450 |
| Bi4 | 4f | 164.336 | 169.080 |
| Bi5 | 4f | 163.970 | 168.736 |
| Bi6 | 4f | 163.968 | 168.720 |
| Bi7 | 4f | 164.213 | 168.976 |
| Bi8 | 4f | 164.402 | 169.149 |
| Bi9 | 4f | 164.308 | 169.039 |
| Bi10 | 4f | 164.693 | 169.418 |
| Bi11 | 4f | 164.211 | 168.977 |
| Bi12 | 4f | 163.983 | 168.738 |
| Bi13 | 4f | 163.989 | 168.753 |
| Bi14 | 4f | 164.161 | 168.926 |
| Bi15 | 4f | 164.166 | 168.905 |
| Bi16 | 4f | 164.096 | 168.860 |

Its holes are made in a supercell of 72 atoms, in which a hole's images lie at least 11.2 Å away. It has no gap, so the electron stays in the cell, at the Fermi level.

A hole in Sb1's 3d shell, on a 3×3×2 mesh. The settings with the hole are below, and then the last cycles without it and with it.

```
ENCUT = 450
LREAL = Auto
NBANDS = 254
ISMEAR = 0
SIGMA = 0.1
NELECT = 443.0
METAGGA = R2SCAN
ICORELEVEL = 2
CLNT = 1
CLN = 3
CLL = 2
CLZ = 1

       N       E                     dE             d eps       ncg     rms          rms(c)
DAV:   7    -0.360569051270E+04   -0.67636E-03   -0.44229E-03  8488   0.276E-01    0.118E-01
DAV:   8    -0.360569055334E+04   -0.40635E-04   -0.63634E-04  5712   0.126E-01
   1 F= -.36056906E+04 E0= -.36056515E+04  d E =-.781978E-01
the core state eigenenergies are
   1-  1s -30408.7137  2s  -4644.2067  2p  -4174.5239  3s   -913.1151  3p   -758.8048
       3d   -523.4601  4s   -146.1046  4p    -98.3435

       N       E                     dE             d eps       ncg     rms          rms(c)
DAV:  11    -0.388469010691E+04   -0.11097E-03   -0.83580E-04  5928   0.102E-01    0.771E-02
DAV:  12    -0.388469011153E+04   -0.46208E-05   -0.12938E-04  3872   0.133E-01
   1 F= -.38846901E+04 E0= -.38846567E+04  d E =-.667871E-01
```

VASP's list of core levels for the supercell without the hole has it at -523.4601 eV, and that run has its Fermi level at 5.5688 eV. So the hole adds (-3884.657) − (-3605.651) + (-523.460) − (5.569) = -808.034 eV to the level's depth.

A hole in Er4's 3d shell, on a 3×3×2 mesh. The settings with the hole are below, and then the last cycles without it and with it.

```
ENCUT = 450
LREAL = Auto
NBANDS = 249
ISMEAR = 0
SIGMA = 0.1
METAGGA = R2SCAN
ICORELEVEL = 2
CLNT = 2
CLN = 3
CLL = 2
CLZ = 1
NELECT = 433.0

       N       E                     dE             d eps       ncg     rms          rms(c)
DAV:   8    -0.360564889694E+04   -0.11937E-03   -0.60658E-04  5472   0.115E-01    0.453E-02
DAV:   9    -0.360564891336E+04   -0.16415E-04   -0.10967E-04  3576   0.887E-02
   1 F= -.36056489E+04 E0= -.36056098E+04  d E =-.781447E-01
the core state eigenenergies are
   7-  1s -57525.7660  2s  -9698.4234  2p  -8585.2557  3s  -2187.8043  3p  -1847.9335
       3d  -1423.5490  4s   -439.0515  4p   -326.3481  4d   -174.8588  4f     -7.8935
       5s    -50.2428

       N       E                     dE             d eps       ncg     rms          rms(c)
DAV:  25    -0.359185381482E+04   -0.70969E-04   -0.74992E-04  5208   0.947E-02    0.126E-01
DAV:  26    -0.359185380276E+04    0.12060E-04   -0.10162E-04  3480   0.742E-02
   1 F= -.35918538E+04 E0= -.35918211E+04  d E =-.654194E-01
```

VASP's list of core levels for the supercell without the hole has it at -1423.5490 eV, and that run has its Fermi level at 5.5950 eV. So the hole adds (-3591.821) − (-3605.610) + (-1423.549) − (5.595) = -1415.355 eV to the level's depth.

A hole in Er6's 3d shell, on a 3×3×2 mesh. The settings with the hole are below, and then the last cycles without it and with it.

```
ENCUT = 450
LREAL = Auto
NBANDS = 249
ISMEAR = 0
SIGMA = 0.1
METAGGA = R2SCAN
ICORELEVEL = 2
CLNT = 2
CLN = 3
CLL = 2
CLZ = 1
NELECT = 433.0

       N       E                     dE             d eps       ncg     rms          rms(c)
DAV:   8    -0.360564889694E+04   -0.11937E-03   -0.60658E-04  5472   0.115E-01    0.453E-02
DAV:   9    -0.360564891336E+04   -0.16416E-04   -0.10967E-04  3576   0.887E-02
   1 F= -.36056489E+04 E0= -.36056098E+04  d E =-.781447E-01
the core state eigenenergies are
   7-  1s -57525.9884  2s  -9698.6447  2p  -8585.4771  3s  -2188.0239  3p  -1848.1530
       3d  -1423.7688  4s   -439.2685  4p   -326.5649  4d   -175.0752  4f     -8.1071
       5s    -50.4524

       N       E                     dE             d eps       ncg     rms          rms(c)
DAV:  26    -0.359170325003E+04    0.32033E-03   -0.87759E-04  5616   0.786E-02    0.561E-01
DAV:  27    -0.359170327666E+04   -0.26626E-04   -0.79870E-05  3384   0.827E-02
   1 F= -.35917033E+04 E0= -.35916711E+04  d E =-.644206E-01
```

VASP's list of core levels for the supercell without the hole has it at -1423.7688 eV, and that run has its Fermi level at 5.5950 eV. So the hole adds (-3591.671) − (-3605.610) + (-1423.769) − (5.595) = -1415.425 eV to the level's depth.

A hole in Bi9's 4f shell, on a 3×3×2 mesh. The settings with the hole are below, and then the last cycles without it and with it.

```
ENCUT = 450
LREAL = Auto
NBANDS = 255
ISMEAR = 0
SIGMA = 0.1
NELECT = 445.0
METAGGA = R2SCAN
ICORELEVEL = 2
CLNT = 3
CLN = 4
CLL = 3
CLZ = 1

       N       E                     dE             d eps       ncg     rms          rms(c)
DAV:   9    -0.360552748836E+04   -0.94251E-04   -0.11646E-03  5832   0.130E-01    0.659E-02
DAV:  10    -0.360552755414E+04   -0.65779E-04   -0.37760E-04  4208   0.861E-02
   1 F= -.36055276E+04 E0= -.36054885E+04  d E =-.781631E-01
the core state eigenenergies are
  25-  1s -90859.0967  2s -16362.6889  2p -14002.8680  3s  -3964.3204  3p  -3288.4529
       3d  -2612.1222  4s   -915.7995  4p   -693.2462  4d   -438.8170  4f   -158.7184
       5p    -93.0834

       N       E                     dE             d eps       ncg     rms          rms(c)
DAV:  11    -0.390092507529E+04   -0.14652E-03   -0.14452E-03  6776   0.130E-01    0.346E-02
DAV:  12    -0.390092513605E+04   -0.60754E-04   -0.61986E-04  5864   0.877E-02
   1 F= -.39009251E+04 E0= -.39008921E+04  d E =-.661111E-01
```

VASP's list of core levels for the supercell without the hole has it at -158.7184 eV, and that run has its Fermi level at 5.5588 eV. So the hole adds (-3900.892) − (-3605.488) + (-158.718) − (5.559) = -459.681 eV to the level's depth.

A hole in Bi15's 4f shell, on a 3×3×2 mesh. The settings with the hole are below, and then the last cycles without it and with it.

```
ENCUT = 450
LREAL = Auto
NBANDS = 255
ISMEAR = 0
SIGMA = 0.1
NELECT = 445.0
METAGGA = R2SCAN
ICORELEVEL = 2
CLNT = 3
CLN = 4
CLL = 3
CLZ = 1

       N       E                     dE             d eps       ncg     rms          rms(c)
DAV:   9    -0.360554237252E+04   -0.76263E-04   -0.17595E-03  7832   0.146E-01    0.133E-01
DAV:  10    -0.360554238733E+04   -0.14804E-04   -0.38978E-04  4064   0.737E-02
   1 F= -.36055424E+04 E0= -.36055033E+04  d E =-.781654E-01
the core state eigenenergies are
  25-  1s -90858.9456  2s -16362.5476  2p -14002.7259  3s  -3964.1900  3p  -3288.3226
       3d  -2611.9911  4s   -915.6827  4p   -693.1309  4d   -438.7030  4f   -158.6058
       5p    -92.9943

       N       E                     dE             d eps       ncg     rms          rms(c)
DAV:  14    -0.390083199620E+04    0.89139E-04   -0.97739E-04  6104   0.908E-02    0.106E-01
DAV:  15    -0.390083200805E+04   -0.11850E-04   -0.16584E-04  3928   0.803E-02
   1 F= -.39008320E+04 E0= -.39007994E+04  d E =-.651244E-01
```

VASP's list of core levels for the supercell without the hole has it at -158.6058 eV, and that run has its Fermi level at 5.5586 eV. So the hole adds (-3900.799) − (-3605.503) + (-158.606) − (5.559) = -459.461 eV to the level's depth.

| Site | Depth (eV) | Hole taken from | What it adds (eV) | Sum (eV) |
| --- | --- | --- | --- | --- |
| Sb1 | 529.031 | Sb1 | -808.034 | -279.003 |
| Sb2 | 529.027 | Sb1 | -808.034 | -279.007 |
| Er1 | 1429.447 | Er6 | -1415.425 | 14.022 |
| Er2 | 1429.174 | Er4 | -1415.355 | 13.818 |
| Er3 | 1428.912 | Er4 | -1415.355 | 13.557 |
| Er4 | 1429.165 | Er4 | -1415.355 | 13.810 |
| Er5 | 1428.933 | Er4 | -1415.355 | 13.577 |
| Er6 | 1429.387 | Er6 | -1415.425 | 13.962 |
| Bi1 | 164.085 | Bi15 | -459.461 | -295.376 |
| Bi2 | 164.171 | Bi15 | -459.461 | -295.290 |
| Bi3 | 164.722 | Bi9 | -459.681 | -294.959 |
| Bi4 | 164.336 | Bi9 | -459.681 | -295.345 |
| Bi5 | 163.970 | Bi15 | -459.461 | -295.491 |
| Bi6 | 163.968 | Bi15 | -459.461 | -295.492 |
| Bi7 | 164.213 | Bi15 | -459.461 | -295.248 |
| Bi8 | 164.402 | Bi9 | -459.681 | -295.279 |
| Bi9 | 164.308 | Bi9 | -459.681 | -295.372 |
| Bi10 | 164.693 | Bi9 | -459.681 | -294.987 |
| Bi11 | 164.211 | Bi15 | -459.461 | -295.250 |
| Bi12 | 163.983 | Bi15 | -459.461 | -295.478 |
| Bi13 | 163.989 | Bi15 | -459.461 | -295.472 |
| Bi14 | 164.161 | Bi15 | -459.461 | -295.300 |
| Bi15 | 164.166 | Bi15 | -459.461 | -295.294 |
| Bi16 | 164.096 | Bi15 | -459.461 | -295.364 |

## Er3Bi2Sb, a competing phase

Within 0.02 Å its space group is P-3m1, and its cell of 6 atoms has these vectors in Å, which fix x, y and z: a₁ = (4.3790, 0.0000, 0.0000); a₂ = (-2.1895, 3.7924, 0.0000); a₃ = (0.0000, 0.0000, 10.6902). Each atom's number in VASP's tables for this cell (a supercell has its own), its site and its fractional coordinates are:

```
  1 Sb1   0.00000 0.00000 0.00000
  2 Er1   0.00000 0.00000 0.50000
  3 Er2   0.33333 0.66667 0.83772
  4 Er2   0.66667 0.33333 0.16228
  5 Bi1   0.66667 0.33333 0.66841
  6 Bi1   0.33333 0.66667 0.33159
```

| Site | Atoms in the cell | Neighbours (within 1.2 times either atom's nearest, as they are or scaled by covalent radii, with no atom but hydrogen between; a cation among anions lists only those) |
| --- | --- | --- |
| Sb1 | 1 | 6 Er at 3.07 Å |
| Er1 | 1 | 6 Bi at 3.10 Å |
| Er2 | 2 | 3 Sb at 3.07 Å; 3 Bi at 3.11 Å |
| Bi1 | 2 | 6 Er at 3.10–3.11 Å |

The ground state in r²SCAN, on a 9×9×3 mesh, where the Fermi level is at 3.7485 eV. Its core levels, by atom, are:

```
       N       E                     dE             d eps       ncg     rms          rms(c)
DAV:   9    -0.251101416044E+03    0.46055E-06   -0.85561E-06  3004   0.308E-02
   1 F= -.25110142E+03 E0= -.25109898E+03  d E =-.487163E-02

the core state eigenenergies are
   1-  1s -30410.5437  2s  -4646.0521  2p  -4176.3682  3s   -914.9621  3p   -760.6518
       3d   -525.3080  4s   -147.9478  4p   -100.1857
   2-  1s -57527.7691  2s  -9700.4335  2p  -8587.2655  3s  -2189.8164  3p  -1849.9455
       3d  -1425.5612  4s   -441.0662  4p   -328.3632  4d   -176.8749  4f     -9.9093
       5s    -52.2595
   3-  1s -57527.7579  2s  -9700.4229  2p  -8587.2548  3s  -2189.8047  3p  -1849.9338
       3d  -1425.5497  4s   -441.0529  4p   -328.3498  4d   -176.8613  4f     -9.8945
       5s    -52.2417
   4-  1s -57527.7579  2s  -9700.4229  2p  -8587.2548  3s  -2189.8047  3p  -1849.9338
       3d  -1425.5497  4s   -441.0529  4p   -328.3498  4d   -176.8613  4f     -9.8945
       5s    -52.2417
   5-  1s -90860.0805  2s -16363.7042  2p -14003.8818  3s  -3965.3430  3p  -3289.4754
       3d  -2613.1466  4s   -916.8220  4p   -694.2688  4d   -439.8405  4f   -159.7425
       5p    -94.0861
   6-  1s -90860.0805  2s -16363.7042  2p -14003.8818  3s  -3965.3430  3p  -3289.4754
       3d  -2613.1466  4s   -916.8220  4p   -694.2688  4d   -439.8405  4f   -159.7425
       5p    -94.0861
```

The ground state in LAK, on a 9×9×3 mesh, where the Fermi level is at 4.0497 eV. Its core levels, by atom, are:

```
       N       E                     dE             d eps       ncg     rms          rms(c)
DAV:  11     0.291289282222E+03    0.45397E-06   -0.17867E-06  2603   0.237E-02
   1 F= 0.29128928E+03 E0= 0.29129177E+03  d E =-.497478E-02

the core state eigenenergies are
   1-  1s -30433.2320  2s  -4658.5305  2p  -4189.9770  3s   -919.7654  3p   -765.5769
       3d   -530.7686  4s   -150.1795  4p   -102.3264
   2-  1s -57558.6893  2s  -9718.6281  2p  -8607.0984  3s  -2197.2892  3p  -1857.8286
       3d  -1434.7012  4s   -444.7033  4p   -331.9689  4d   -180.3101  4f    -12.0691
       5s    -52.7655
   3-  1s -57558.6662  2s  -9718.6058  2p  -8607.0762  3s  -2197.2658  3p  -1857.8052
       3d  -1434.6781  4s   -444.6780  4p   -331.9434  4d   -180.2844  4f    -12.0419
       5s    -52.7342
   4-  1s -57558.6662  2s  -9718.6058  2p  -8607.0762  3s  -2197.2658  3p  -1857.8052
       3d  -1434.6781  4s   -444.6780  4p   -331.9434  4d   -180.2844  4f    -12.0419
       5s    -52.7342
   5-  1s -90895.1198  2s -16386.5237  2p -14029.0729  3s  -3975.7246  3p  -3300.4921
       3d  -2625.5450  4s   -921.7219  4p   -699.1042  4d   -444.8045  4f   -164.2492
       5p    -95.8117
   6-  1s -90895.1198  2s -16386.5237  2p -14029.0729  3s  -3975.7246  3p  -3300.4921
       3d  -2625.5450  4s   -921.7219  4p   -699.1042  4d   -444.8045  4f   -164.2492
       5p    -95.8117
```

A level's depth is the Fermi level less its own energy:

| Site | Shell | Depth in r²SCAN (eV) | Depth in LAK (eV) |
| --- | --- | --- | --- |
| Sb1 | 3d | 529.056 | 534.818 |
| Er1 | 3d | 1429.310 | 1438.751 |
| Er2 | 3d | 1429.298 | 1438.728 |
| Bi1 | 4f | 163.491 | 168.299 |

Its holes are made in a supercell of 42 atoms, in which a hole's images lie at least 11.6 Å away. It has no gap, so the electron stays in the cell, at the Fermi level.

A hole in Sb1's 3d shell, on a 3×4×3 mesh. The settings with the hole are below, and then the last cycles without it and with it.

```
ENCUT = 450
LREAL = Auto
NBANDS = 171
ISMEAR = 0
SIGMA = 0.1
NELECT = 305.0
METAGGA = R2SCAN
ICORELEVEL = 2
CLNT = 1
CLN = 3
CLL = 2
CLZ = 1

       N       E                     dE             d eps       ncg     rms          rms(c)
DAV:   7    -0.175801360451E+04   -0.73854E-04   -0.99566E-05  5064   0.940E-02    0.147E-02
DAV:   8    -0.175801360493E+04   -0.42441E-06   -0.30686E-05  4512   0.805E-02
   1 F= -.17580136E+04 E0= -.17579966E+04  d E =-.340968E-01
the core state eigenenergies are
   1-  1s -30409.3538  2s  -4644.8622  2p  -4175.1782  3s   -913.7733  3p   -759.4630
       3d   -524.1190  4s   -146.7608  4p    -98.9989

       N       E                     dE             d eps       ncg     rms          rms(c)
DAV:  11    -0.203672117492E+04   -0.86301E-04   -0.69773E-04  7808   0.114E-01    0.545E-02
DAV:  12    -0.203672114340E+04    0.31518E-04   -0.74299E-05  5000   0.112E-01
   1 F= -.20367211E+04 E0= -.20367102E+04  d E =-.219029E-01
```

VASP's list of core levels for the supercell without the hole has it at -524.1190 eV, and that run has its Fermi level at 4.9637 eV. So the hole adds (-2036.710) − (-1757.997) + (-524.119) − (4.964) = -807.796 eV to the level's depth.

A hole in Er1's 3d shell, on a 3×4×3 mesh. The settings with the hole are below, and then the last cycles without it and with it.

```
ENCUT = 450
LREAL = Auto
NBANDS = 166
ISMEAR = 0
SIGMA = 0.1
METAGGA = R2SCAN
ICORELEVEL = 2
CLNT = 2
CLN = 3
CLL = 2
CLZ = 1
NELECT = 295.0

       N       E                     dE             d eps       ncg     rms          rms(c)
DAV:   5    -0.175796239487E+04   -0.65260E-03   -0.37497E-03 11936   0.239E-01    0.135E-01
DAV:   6    -0.175796237726E+04    0.17617E-04   -0.10502E-04  5152   0.622E-02
   1 F= -.17579624E+04 E0= -.17579453E+04  d E =-.341155E-01
the core state eigenenergies are
   8-  1s -57526.5136  2s  -9699.1775  2p  -8586.0094  3s  -2188.5614  3p  -1848.6905
       3d  -1424.3060  4s   -439.8130  4p   -327.1102  4d   -175.6219  4f     -8.6579
       5s    -51.0115

       N       E                     dE             d eps       ncg     rms          rms(c)
DAV:  25    -0.174381617259E+04    0.69746E-03   -0.24859E-03  8560   0.181E-01    0.445E-01
DAV:  26    -0.174381620242E+04   -0.29829E-04   -0.36230E-04  7384   0.948E-02
   1 F= -.17438162E+04 E0= -.17438030E+04  d E =-.263840E-01
```

VASP's list of core levels for the supercell without the hole has it at -1424.3060 eV, and that run has its Fermi level at 5.0101 eV. So the hole adds (-1743.803) − (-1757.945) + (-1424.306) − (5.010) = -1415.174 eV to the level's depth.

A hole in Er2's 3d shell, on a 3×4×3 mesh. The settings with the hole are below, and then the last cycles without it and with it.

```
ENCUT = 450
LREAL = Auto
NBANDS = 166
ISMEAR = 0
SIGMA = 0.1
METAGGA = R2SCAN
ICORELEVEL = 2
CLNT = 2
CLN = 3
CLL = 2
CLZ = 1
NELECT = 295.0

       N       E                     dE             d eps       ncg     rms          rms(c)
DAV:   5    -0.175796239783E+04   -0.67375E-03   -0.37751E-03 11872   0.243E-01    0.137E-01
DAV:   6    -0.175796237480E+04    0.23040E-04   -0.10425E-04  5088   0.644E-02
   1 F= -.17579624E+04 E0= -.17579453E+04  d E =-.341157E-01
the core state eigenenergies are
   8-  1s -57526.5062  2s  -9699.1708  2p  -8586.0028  3s  -2188.5535  3p  -1848.6826
       3d  -1424.2983  4s   -439.8030  4p   -327.1000  4d   -175.6116  4f     -8.6460
       5s    -50.9957

       N       E                     dE             d eps       ncg     rms          rms(c)
DAV:  23    -0.174379158375E+04   -0.12571E-04   -0.52571E-04  7928   0.115E-01    0.548E-01
DAV:  24    -0.174379156218E+04    0.21574E-04   -0.36367E-05  4408   0.515E-02
   1 F= -.17437916E+04 E0= -.17437774E+04  d E =-.283927E-01
```

VASP's list of core levels for the supercell without the hole has it at -1424.2983 eV, and that run has its Fermi level at 5.0101 eV. So the hole adds (-1743.777) − (-1757.945) + (-1424.298) − (5.010) = -1415.140 eV to the level's depth.

A hole in Bi1's 4f shell, on a 3×4×3 mesh. The settings with the hole are below, and then the last cycles without it and with it.

```
ENCUT = 450
LREAL = Auto
NBANDS = 172
ISMEAR = 0
SIGMA = 0.1
NELECT = 307.0
METAGGA = R2SCAN
ICORELEVEL = 2
CLNT = 3
CLN = 4
CLL = 3
CLZ = 1

       N       E                     dE             d eps       ncg     rms          rms(c)
DAV:   7    -0.175791251967E+04   -0.21058E-05   -0.46520E-04  5504   0.952E-02    0.185E-02
DAV:   8    -0.175791254172E+04   -0.22051E-04   -0.17558E-04  4960   0.620E-02
   1 F= -.17579125E+04 E0= -.17578955E+04  d E =-.340585E-01
the core state eigenenergies are
  29-  1s -90858.8877  2s -16362.5151  2p -14002.6924  3s  -3964.1586  3p  -3288.2911
       3d  -2611.9617  4s   -915.6448  4p   -693.0925  4d   -438.6648  4f   -158.5673
       5p    -92.9205

       N       E                     dE             d eps       ncg     rms          rms(c)
DAV:  11    -0.205363544322E+04   -0.44950E-04   -0.33833E-04  6096   0.900E-02    0.257E-02
DAV:  12    -0.205363545265E+04   -0.94253E-05   -0.13037E-04  5128   0.862E-02
   1 F= -.20536355E+04 E0= -.20536250E+04  d E =-.209532E-01
```

VASP's list of core levels for the supercell without the hole has it at -158.5673 eV, and that run has its Fermi level at 4.9450 eV. So the hole adds (-2053.625) − (-1757.896) + (-158.567) − (4.945) = -459.242 eV to the level's depth.

| Site | Depth (eV) | Hole taken from | What it adds (eV) | Sum (eV) |
| --- | --- | --- | --- | --- |
| Sb1 | 529.056 | Sb1 | -807.796 | -278.740 |
| Er1 | 1429.310 | Er1 | -1415.174 | 14.136 |
| Er2 | 1429.298 | Er2 | -1415.140 | 14.158 |
| Bi1 | 163.491 | Bi1 | -459.242 | -295.751 |

## Bi, a competing phase

Within 0.02 Å its space group is R-3m, and its cell of 2 atoms has these vectors in Å, which fix x, y and z: a₁ = (-2.2658, 3.9245, 0.0000); a₂ = (2.2658, 3.9245, 0.0000); a₃ = (-2.2658, -1.3082, -4.0068). Each atom's number in VASP's tables for this cell (a supercell has its own), its site and its fractional coordinates are:

```
  1 Bi1   0.23311 0.53378 0.30067
  2 Bi1   0.76689 0.46623 0.69934
```

| Site | Atoms in the cell | Neighbours (within 1.2 times either atom's nearest, as they are or scaled by covalent radii, with no atom but hydrogen between; a cation among anions lists only those) |
| --- | --- | --- |
| Bi1 | 2 | 3 Bi at 3.07 Å; 3 Bi at 3.56 Å |

The ground state in r²SCAN, on a 9×10×8 mesh, where the Fermi level is at 2.8528 eV. Its core levels, by atom, are:

```
       N       E                     dE             d eps       ncg     rms          rms(c)
DAV:   8    -0.116768645571E+03   -0.13921E-06   -0.70978E-08 13224   0.613E-03
   1 F= -.11676865E+03 E0= -.11676844E+03  d E =-.417818E-03

the core state eigenenergies are
   1-  1s -90861.8866  2s -16365.4764  2p -14005.6556  3s  -3967.1053  3p  -3291.2377
       3d  -2614.9074  4s   -918.5799  4p   -696.0261  4d   -441.5965  4f   -161.4978
       5p    -95.8582
   2-  1s -90861.8867  2s -16365.4764  2p -14005.6557  3s  -3967.1054  3p  -3291.2377
       3d  -2614.9074  4s   -918.5800  4p   -696.0262  4d   -441.5966  4f   -161.4978
       5p    -95.8582
```

The ground state in LAK, on a 9×10×8 mesh, where the Fermi level is at 3.2983 eV. Its core levels, by atom, are:

```
       N       E                     dE             d eps       ncg     rms          rms(c)
DAV:   8     0.107520689597E+03   -0.37895E-07   -0.79937E-07 19472   0.905E-03
   1 F= 0.10752069E+03 E0= 0.10752086E+03  d E =-.332966E-03

the core state eigenenergies are
   1-  1s -90896.7279  2s -16388.0995  2p -14030.6503  3s  -3977.2939  3p  -3302.0615
       3d  -2627.1128  4s   -923.2879  4p   -700.6697  4d   -446.3689  4f   -165.8128
       5p    -97.3677
   2-  1s -90896.7279  2s -16388.0995  2p -14030.6503  3s  -3977.2940  3p  -3302.0616
       3d  -2627.1129  4s   -923.2879  4p   -700.6698  4d   -446.3689  4f   -165.8128
       5p    -97.3677
```

A level's depth is the Fermi level less its own energy:

| Site | Shell | Depth in r²SCAN (eV) | Depth in LAK (eV) |
| --- | --- | --- | --- |
| Bi1 | 4f | 164.351 | 169.111 |

Its holes are made in a supercell of 28 atoms, in which a hole's images lie at least 10.6 Å away. It has no gap, so the electron stays in the cell, at the Fermi level.

A hole in Bi1's 4f shell, on a 4×4×4 mesh. The settings with the hole are below, and then the last cycles without it and with it.

```
ENCUT = 450
LREAL = Auto
NBANDS = 89
ISMEAR = 0
SIGMA = 0.1
NELECT = 153.0
METAGGA = R2SCAN
ICORELEVEL = 2
CLNT = 1
CLN = 4
CLL = 3
CLZ = 1

       N       E                     dE             d eps       ncg     rms          rms(c)
DAV:   6    -0.163767863147E+04   -0.73725E-04   -0.83976E-05  2156   0.431E-02    0.169E-02
DAV:   7    -0.163767864147E+04   -0.10003E-04   -0.27892E-05  1676   0.462E-02
   1 F= -.16376786E+04 E0= -.16376697E+04  d E =-.179716E-01
the core state eigenenergies are
   1-  1s -90859.6902  2s -16363.2842  2p -14003.4632  3s  -3964.9175  3p  -3289.0500
       3d  -2612.7192  4s   -916.3988  4p   -693.8458  4d   -439.4168  4f   -159.3184
       5p    -93.6872

       N       E                     dE             d eps       ncg     rms          rms(c)
DAV:  11    -0.193275095594E+04   -0.36435E-04   -0.28633E-04  2894   0.839E-02    0.154E-02
DAV:  12    -0.193275096759E+04   -0.11649E-04   -0.69354E-05  2175   0.320E-02
   1 F= -.19327510E+04 E0= -.19327383E+04  d E =-.253639E-01
```

VASP's list of core levels for the supercell without the hole has it at -159.3184 eV, and that run has its Fermi level at 5.0770 eV. So the hole adds (-1932.738) − (-1637.670) + (-159.318) − (5.077) = -459.464 eV to the level's depth.

| Site | Depth (eV) | Hole taken from | What it adds (eV) | Sum (eV) |
| --- | --- | --- | --- | --- |
| Bi1 | 164.351 | Bi1 | -459.464 | -295.113 |

## Shifts

The mean of Sb's sums in Er3Bi2Sb, weighted by atoms, is -278.740 eV. So Sb1's line lies at -279.003 − (-278.740) = -0.26 eV from it. The column without the hole is the same difference of the depths alone, and the error bar is how much that changes in LAK.

| Element | Reference | Mean of its sums (eV) |
| --- | --- | --- |
| Sb | Er3Bi2Sb | -278.740 |
| Er | Er3Bi2Sb | 14.150 |
| Bi | Er3Bi2Sb | -295.751 |

| Line | Phase | Site | Atoms | Reference | Shift (eV) | That shell's level, without the hole (eV) | Own hole |
| --- | --- | --- | --- | --- | --- | --- | --- |
| Sb 3d | F1-1 | Sb1 | 1 | Er3Bi2Sb | -0.26 ± 0.01 | -0.03 | yes |
| Sb 3d | F1-1 | Sb2 | 1 | Er3Bi2Sb | -0.27 ± 0.01 | -0.03 | no |
| Er 3d | F1-1 | Er1 | 1 | Er3Bi2Sb | -0.13 ± 0.03 | +0.14 | no |
| Er 3d | F1-1 | Er2 | 1 | Er3Bi2Sb | -0.33 ± <0.01 | -0.13 | no |
| Er 3d | F1-1 | Er3 | 1 | Er3Bi2Sb | -0.59 ± 0.01 | -0.39 | no |
| Er 3d | F1-1 | Er4 | 1 | Er3Bi2Sb | -0.34 ± <0.01 | -0.14 | yes |
| Er 3d | F1-1 | Er5 | 1 | Er3Bi2Sb | -0.57 ± 0.01 | -0.37 | no |
| Er 3d | F1-1 | Er6 | 1 | Er3Bi2Sb | -0.19 ± 0.03 | +0.09 | yes |
| Er 3d | Er3Bi2Sb | Er1 | 1 | Er3Bi2Sb | -0.01 ± 0.01 | +0.01 | yes |
| Er 3d | Er3Bi2Sb | Er2 | 2 | Er3Bi2Sb | +0.01 ± <0.01 | +0.00 | yes |
| Bi 4f | F1-1 | Bi1 | 1 | Er3Bi2Sb | +0.38 ± 0.05 | +0.59 | no |
| Bi 4f | F1-1 | Bi2 | 1 | Er3Bi2Sb | +0.46 ± 0.07 | +0.68 | no |
| Bi 4f | F1-1 | Bi3 | 1 | Er3Bi2Sb | +0.79 ± 0.08 | +1.23 | no |
| Bi 4f | F1-1 | Bi4 | 1 | Er3Bi2Sb | +0.41 ± 0.06 | +0.85 | no |
| Bi 4f | F1-1 | Bi5 | 1 | Er3Bi2Sb | +0.26 ± 0.04 | +0.48 | no |
| Bi 4f | F1-1 | Bi6 | 1 | Er3Bi2Sb | +0.26 ± 0.06 | +0.48 | no |
| Bi 4f | F1-1 | Bi7 | 1 | Er3Bi2Sb | +0.50 ± 0.05 | +0.72 | no |
| Bi 4f | F1-1 | Bi8 | 1 | Er3Bi2Sb | +0.47 ± 0.06 | +0.91 | no |
| Bi 4f | F1-1 | Bi9 | 1 | Er3Bi2Sb | +0.38 ± 0.08 | +0.82 | yes |
| Bi 4f | F1-1 | Bi10 | 1 | Er3Bi2Sb | +0.76 ± 0.08 | +1.20 | no |
| Bi 4f | F1-1 | Bi11 | 1 | Er3Bi2Sb | +0.50 ± 0.04 | +0.72 | no |
| Bi 4f | F1-1 | Bi12 | 1 | Er3Bi2Sb | +0.27 ± 0.05 | +0.49 | no |
| Bi 4f | F1-1 | Bi13 | 1 | Er3Bi2Sb | +0.28 ± 0.04 | +0.50 | no |
| Bi 4f | F1-1 | Bi14 | 1 | Er3Bi2Sb | +0.45 ± 0.04 | +0.67 | no |
| Bi 4f | F1-1 | Bi15 | 1 | Er3Bi2Sb | +0.46 ± 0.07 | +0.68 | yes |
| Bi 4f | F1-1 | Bi16 | 1 | Er3Bi2Sb | +0.39 ± 0.04 | +0.61 | no |
| Bi 4f | Bi | Bi1 | 2 | Er3Bi2Sb | +0.64 ± 0.05 | +0.86 | yes |

The spacing of two elements' lines needs no valence top, and no correction for images while both holes stay compact, so its change from a competing phase is the surer mark. Its error bar is how much the same change, taken from the depths alone, differs in LAK.

| Lines | Phase | Competing phase | Difference of the mean sums (eV) | The same in the competing phase (eV) | Change (eV) |
| --- | --- | --- | --- | --- | --- |
| Er 3d − Sb 3d | F1-1 | Er3Bi2Sb | 292.796 | 292.890 | -0.09 ± 0.02 |
| Bi 4f − Sb 3d | F1-1 | Er3Bi2Sb | -16.307 | -17.011 | +0.70 ± 0.04 |
| Bi 4f − Er 3d | F1-1 | Er3Bi2Sb | -309.103 | -309.901 | +0.80 ± 0.06 |

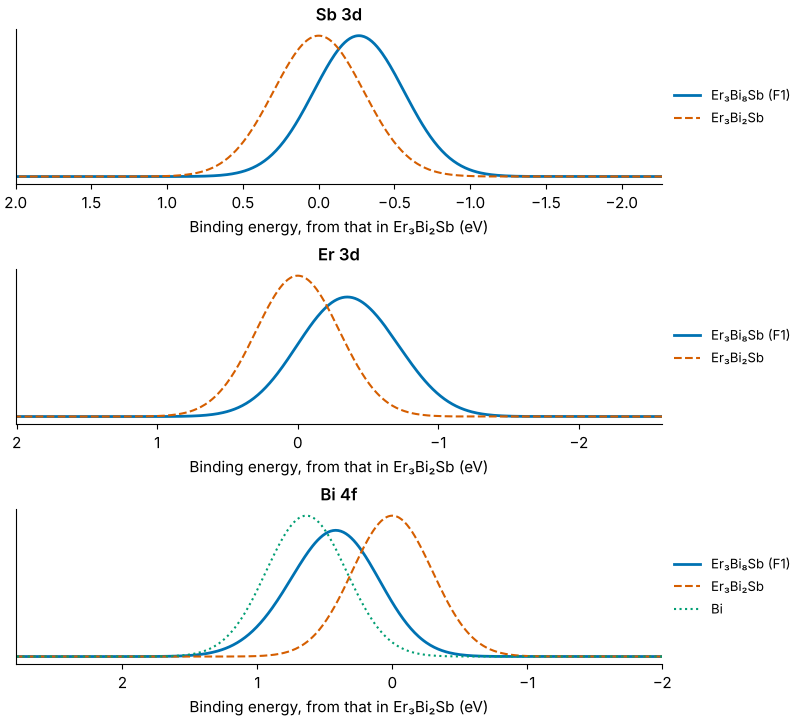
The core-level photoemission lines of Er3Bi8Sb (F1) and of its competing phases, with a core hole, in r²SCAN. Each crystal's energies are counted from its own valence top, or Fermi level if it has no gap, so unless both are metals, an offset between two crystals' lines includes the difference between those zeros. Each panel's zero is the mean line of the phase that its axis names. Lines are drawn 0.7 eV wide, without spin–orbit partners or satellites.

## Wall times

Each is the whole time from the start to the converged result. Like runs can differ several times over from one machine to another.

```
VASP, r²SCAN, core levels, Er3Bi8Sb (F1-1), 24 atoms, 500 eV, 8×4×2 k-points: 35.3 min on 16 virtual CPU cores (AMD EPYC)
VASP, LAK, core levels, Er3Bi8Sb (F1-1), 24 atoms, 500 eV, 8×4×2 k-points: 30.0 min on 16 virtual CPU cores (AMD EPYC)
VASP, r²SCAN, ground state and a hole in Sb1's 3d, Er3Bi8Sb (F1-1), 72 atoms, 450 eV, 3×3×2 k-points: 48.0 min on 16 virtual CPU cores (AMD EPYC)
VASP, r²SCAN, ground state and a hole in Er4's 3d, Er3Bi8Sb (F1-1), 72 atoms, 450 eV, 3×3×2 k-points: 51.6 min on 16 virtual CPU cores (AMD EPYC)
VASP, r²SCAN, ground state and a hole in Er6's 3d, Er3Bi8Sb (F1-1), 72 atoms, 450 eV, 3×3×2 k-points: 57.7 min on 16 virtual CPU cores (AMD EPYC)
VASP, r²SCAN, ground state and a hole in Bi9's 4f, Er3Bi8Sb (F1-1), 72 atoms, 450 eV, 3×3×2 k-points: 57.0 min on 16 virtual CPU cores (Intel(R) Xeon(R) Processor @ 2.80GHz)
VASP, r²SCAN, ground state and a hole in Bi15's 4f, Er3Bi8Sb (F1-1), 72 atoms, 450 eV, 3×3×2 k-points: 23.0 min on 16 virtual CPU cores (AMD EPYC)
VASP, r²SCAN, core levels, Er3Bi2Sb, 6 atoms, 500 eV, 9×9×3 k-points: 0.62 min on 16 virtual CPU cores (AMD EPYC)
VASP, LAK, core levels, Er3Bi2Sb, 6 atoms, 500 eV, 9×9×3 k-points: 1.2 min on 16 virtual CPU cores (AMD EPYC)
VASP, r²SCAN, ground state and a hole in Sb1's 3d, Er3Bi2Sb, 42 atoms, 450 eV, 3×4×3 k-points: 15.4 min on 16 virtual CPU cores (AMD EPYC)
VASP, r²SCAN, ground state and a hole in Er1's 3d, Er3Bi2Sb, 42 atoms, 450 eV, 3×4×3 k-points: 19.6 min on 16 virtual CPU cores (Intel(R) Xeon(R) Processor)
VASP, r²SCAN, ground state and a hole in Er2's 3d, Er3Bi2Sb, 42 atoms, 450 eV, 3×4×3 k-points: 19.3 min on 16 virtual CPU cores (Intel(R) Xeon(R) Processor)
VASP, r²SCAN, ground state and a hole in Bi1's 4f, Er3Bi2Sb, 42 atoms, 450 eV, 3×4×3 k-points: 10.2 min on 16 virtual CPU cores (AMD EPYC)
VASP, r²SCAN, core levels, Bi, 2 atoms, 500 eV, 9×10×8 k-points: 0.77 min on 16 virtual CPU cores (AMD EPYC)
VASP, LAK, core levels, Bi, 2 atoms, 500 eV, 9×10×8 k-points: 0.78 min on 16 virtual CPU cores (AMD EPYC)
VASP, r²SCAN, ground state and a hole in Bi1's 4f, Bi, 28 atoms, 450 eV, 4×4×4 k-points: 20.3 min on 16 virtual CPU cores (AMD EPYC)
```
